# Electron–phonon coupling and superconductivity: BaZn3Au5, polymorph S248

BaZn3Au5 is treated as an alloy, with no charges.

## Electron–phonon coupling and superconductivity of BaZn3Au5 in polymorph S248

Structure: S248 (P1), 18 atoms

Phonons scatter a metal's electrons between states at the Fermi level, and the strength λ of that scattering sets their extra mass and whether they pair. It is λ = N Σ ⟨|∂H/∂q|²⟩/ω², summed over the modes of a supercell, where N is its density of states for one spin, q is a mode's mass-weighted amplitude, and the mean is over pairs of states at the Fermi level.

The modes are sorted by frequency into groups. A group's modes are displaced together, each by A/ω with a random sign, so that the mean square change ΔH of the Hamiltonian is A² times the group's sum, apart from cross terms that average out over patterns of signs. A is set so that no atom moves by more than 0.04 Å. VASP calculates each arrangement forward and reversed. Its Hamiltonian is rebuilt among the states at rest within 2 eV of the Fermi level, from its levels and the overlaps of the smooth orbitals, and ΔH is half the difference of the two.

Gaussians stand for the Fermi surface, and their width is their standard deviation. S is the weighted sum of |ΔH|² over pairs of different states, and P their weight. Pairs that lie too close in wave vector for the supercell to tell apart have the rest of the weight, n² − P, where n is the mesh's own density of states. They take D, the variance of the states' own shifts. So the mean square is [S + (n² − P) D]/n², or S/P where P exceeds n².

The modes are those of the learned potential PET-MAD. The same runs correct their stiffness: r is DFT's restoring work on a group, −Σ F·u over the atoms' forces and displacements, over the potential's, which is A² for each mode. A group's coupling is then λ = N × mean square/(A² r), and its frequency is the potential's times √r.

### The density of states

The electron density of the primitive cell of 18 atoms was converged on a mesh of 5×4×3, in r²SCAN+rVV10:

```
ENCUT = 500
EDIFF = 1.8e-06
NBANDS = 158
ISMEAR = 0
SIGMA = 0.15
METAGGA = R2SCAN
LUSE_VDW = True
BPARAM = 11.95
CPARAM = 0.0093
ISYM = -1
```

```
       N       E                     dE             d eps       ncg     rms          rms(c)
DAV:   1    -0.615286633247E+03   -0.61529E+03   -0.69130E+01 16280   0.101E+02    0.251E+01
DAV:   2    -0.606562329716E+03    0.87243E+01   -0.15509E+01 13360   0.147E+02    0.622E+00
DAV:   3    -0.607584302230E+03   -0.10220E+01   -0.21054E+01 17910   0.311E+01    0.111E+01
DAV:   4    -0.607581361489E+03    0.29407E-02   -0.22380E+00 15300   0.268E+01    0.496E+00
DAV:   5    -0.607633495450E+03   -0.52134E-01   -0.65751E-01 17370   0.132E+01    0.185E+00
DAV:   6    -0.607553217136E+03    0.80278E-01   -0.18049E-01 16450   0.640E+00    0.160E+00
DAV:   7    -0.607529998105E+03    0.23219E-01   -0.12646E-01 16850   0.465E+00    0.523E-01
DAV:   8    -0.607529003436E+03    0.99467E-03   -0.25995E-02 16860   0.209E+00    0.428E-01
DAV:   9    -0.607528328860E+03    0.67458E-03   -0.92715E-03 16830   0.148E+00    0.303E-01
DAV:  10    -0.607528448270E+03   -0.11941E-03   -0.37602E-03 18360   0.998E-01    0.157E-01
DAV:  11    -0.607528515011E+03   -0.66741E-04   -0.80362E-04 16080   0.505E-01    0.529E-02
DAV:  12    -0.607528488214E+03    0.26797E-04   -0.22116E-04 17310   0.174E-01    0.352E-02
DAV:  13    -0.607528481318E+03    0.68963E-05   -0.51150E-05 13730   0.814E-02    0.212E-02
DAV:  14    -0.607528476687E+03    0.46305E-05   -0.11747E-05 10540   0.810E-02    0.683E-03
DAV:  15    -0.607528475587E+03    0.11006E-05   -0.56870E-06  8210   0.446E-02
   1 F= -.60752848E+03 E0= -.60749429E+03  d E =-.683809E-01
 E-fermi :   6.6411
```

With that density and the kinetic-energy density held, the levels were found again on a mesh of 9×7×6, where the electrons fill them to 6.6593 eV. That mesh gives:

| Gaussians' width (eV) | States per eV, spin and cell at the Fermi level |
| --- | --- |
| 0.05 | 2.5708 |
| 0.1 | 2.4937 |
| 0.15 | 2.5294 |
| 0.2 | 2.5936 |
| 0.3 | 2.6957 |

With Gaussians of 0.1 eV, from −1 to +1 eV about the Fermi level in steps of 0.05 eV, it is:

```
2.229 2.262 2.271 2.267 2.292 2.373 2.482 2.567 2.611 2.635 2.664 2.694 2.699 2.659 2.578 2.478 2.393 2.351 2.363 2.418 2.494 2.572 2.655 2.754 2.877 3.023 3.173 3.294 3.358 3.362 3.334 3.299 3.269 3.247 3.236 3.238 3.256 3.293 3.339 3.360 3.309
```

λ and the Sommerfeld coefficient take the density of states at 0.05 eV, 0.286 per eV and atom, the narrowest width that agrees within a tenth with the 0.279 of the carriers' calculation, which interpolates the bands and smears them as at 300 K. Their difference is taken as its error, which that choice keeps under a tenth.

### The main supercell, of 72 atoms

Its vectors are 11.33, 11.61 and 12.98 Å long. The potential's phonons, in THz, are:

```
0.61 0.65 0.65 0.77 0.87 0.87 0.88 0.97 0.98 0.99 0.99 1.00 1.07 1.07 1.07 1.11
1.12 1.13 1.13 1.17 1.19 1.19 1.27 1.27 1.27 1.27 1.29 1.33 1.33 1.38 1.38 1.38
1.38 1.42 1.45 1.46 1.46 1.49 1.50 1.52 1.52 1.53 1.57 1.59 1.61 1.61 1.63 1.66
1.67 1.67 1.68 1.71 1.72 1.72 1.76 1.76 1.76 1.77 1.82 1.84 1.84 1.88 1.88 1.89
1.92 1.97 1.98 1.98 1.98 2.03 2.03 2.04 2.05 2.06 2.08 2.12 2.14 2.15 2.15 2.19
2.19 2.19 2.24 2.27 2.27 2.30 2.30 2.33 2.33 2.36 2.39 2.43 2.43 2.45 2.52 2.52
2.52 2.60 2.61 2.62 2.62 2.65 2.65 2.68 2.68 2.73 2.75 2.75 2.76 2.81 2.82 2.82
2.83 2.89 2.89 2.91 2.91 2.94 2.97 2.98 2.98 3.07 3.11 3.11 3.12 3.24 3.25 3.25
3.26 3.28 3.37 3.37 3.42 3.42 3.46 3.50 3.50 3.52 3.52 3.61 3.62 3.65 3.71 3.71
3.73 3.83 3.89 3.94 3.94 4.04 4.04 4.04 4.12 4.17 4.18 4.18 4.21 4.21 4.21 4.25
4.27 4.33 4.33 4.38 4.41 4.45 4.45 4.54 4.55 4.58 4.58 4.59 4.61 4.64 4.64 4.64
4.76 5.00 5.05 5.07 5.07 5.23 5.23 5.23 5.29 5.33 5.38 5.38 5.50 5.50 5.51 5.56
5.56 5.60 5.67 5.67 5.67 5.82 5.89 5.89 5.97 5.99 5.99 6.01 6.08 6.91 6.93 6.97
6.97 7.01 7.01 7.08 7.08
```

| Group | Modes | From (THz) | To (THz) | Geometric mean (THz) | Share on Zn | Share on Ba | Share on Au |
| --- | --- | --- | --- | --- | --- | --- | --- |
| 1 | 22 | 0.61 | 1.19 | 0.96 | 0.11 | 0.08 | 0.81 |
| 2 | 43 | 1.27 | 1.92 | 1.57 | 0.08 | 0.11 | 0.80 |
| 3 | 57 | 1.97 | 3.07 | 2.45 | 0.11 | 0.26 | 0.62 |
| 4 | 54 | 3.11 | 4.64 | 3.90 | 0.55 | 0.04 | 0.41 |
| 5 | 37 | 4.76 | 7.08 | 5.80 | 0.79 | 0.00 | 0.21 |

At rest, on a 3×3×2 mesh of 9 distinct wave vectors, VASP gave the lines below. Each batch of displaced runs had its own run at rest, so n and P can differ in their last digits from those shown.

```
       N       E                     dE             d eps       ncg     rms          rms(c)
DAV:   1    -0.243059224425E+04   -0.24306E+04   -0.22358E+01 15930   0.305E+01    0.186E+01
DAV:   2    -0.243012189256E+04    0.47035E+00   -0.86303E+00 15480   0.275E+01    0.116E+01
DAV:   3    -0.243018448972E+04   -0.62597E-01   -0.17137E+00 16455   0.159E+01    0.697E+00
DAV:   4    -0.243021292051E+04   -0.28431E-01   -0.89561E-01 17415   0.969E+00    0.148E+00
DAV:   5    -0.243020729474E+04    0.56258E-02   -0.17922E-01 19950   0.496E+00    0.107E+00
DAV:   6    -0.243021077018E+04   -0.34754E-02   -0.61426E-02 19935   0.217E+00    0.409E-01
DAV:   7    -0.243021162063E+04   -0.85045E-03   -0.20365E-02 14175   0.176E+00    0.266E-01
DAV:   8    -0.243021172053E+04   -0.99902E-04   -0.88658E-03 15465   0.109E+00    0.219E-01
DAV:   9    -0.243021229289E+04   -0.57235E-03   -0.58203E-03 19620   0.331E-01    0.139E-01
DAV:  10    -0.243021236466E+04   -0.71774E-04   -0.29466E-04 15600   0.930E-02    0.203E-01
DAV:  11    -0.243021225762E+04    0.10704E-03   -0.24381E-04 16020   0.207E-01    0.118E-01
DAV:  12    -0.243021221953E+04    0.38089E-04   -0.17550E-04 15795   0.123E-01    0.698E-02
DAV:  13    -0.243021221581E+04    0.37245E-05   -0.29196E-05  8295   0.462E-02
   1 F= -.24302122E+04 E0= -.24301011E+04  d E =-.222141E+00
 E-fermi :   6.6365
```

The root mean square force is 0.022 eV/Å. The levels within 0.45 eV of the Fermi level, measured from it, are:

```
(0, 0, 0.25): −0.395 −0.265 −0.228 −0.216 −0.076 0.032 0.187 0.243 0.323 0.360 0.362
(0, 0.333, −0.25): −0.375 −0.314 −0.272 −0.172 −0.146 0.085 0.331 0.389 0.409
(0, 0.333, 0.25): −0.412 −0.377 −0.339 −0.242 −0.202 −0.200 −0.089 0.096 0.157 0.256 0.378
(0.333, −0.333, −0.25): −0.418 −0.416 −0.324 −0.305 −0.141 −0.088 0.015 0.177 0.192 0.232 0.245 0.383
(0.333, −0.333, 0.25): −0.375 −0.057 −0.031 −0.024 0.044 0.101 0.241 0.449
(0.333, 0, −0.25): −0.423 −0.399 −0.321 −0.301 0.023 0.028 0.180 0.188 0.438 0.446
(0.333, 0, 0.25): −0.437 −0.435 −0.329 −0.167 −0.157 0.047 0.187 0.287 0.395 0.418
(0.333, 0.333, −0.25): −0.435 −0.407 −0.351 −0.170 −0.140 −0.117 0.074 0.119 0.188 0.423
(0.333, 0.333, 0.25): −0.252 −0.233 −0.098 0.014 0.033 0.090 0.226 0.293 0.343
```

With Gaussians of 0.15 eV this mesh has n = 10.0960 states per eV and spin, and its pairs of different states have the weight P = 87.6921 per eV².

As an example of the elements, these are the sizes in meV of pattern 1's ΔH among the levels nearest the Fermi level at (0.333, −0.333, 0.25), which lie at −0.057, −0.031, −0.024, 0.044, 0.101 and 0.241 eV:

```
Group 1
   0.49    1.37    0.43    5.20    0.54    2.01
   1.37    0.70    2.08    1.62    2.58    1.16
   0.43    2.08    0.86    2.83    0.77    1.35
   5.20    1.62    2.83    0.81    1.92    1.92
   0.54    2.58    0.77    1.92    3.35    1.03
   2.01    1.16    1.35    1.92    1.03    0.50
Group 2
   1.28    2.20    2.75    5.45    2.50    0.50
   2.20    2.79    4.07    1.41    2.13    1.40
   2.75    4.07    3.62    1.71    2.57    2.78
   5.45    1.41    1.71    1.37    2.87    0.98
   2.50    2.13    2.57    2.87    2.36    2.87
   0.50    1.40    2.78    0.98    2.87    0.41
Group 3
   4.05    2.67    1.88    2.76    2.37    3.69
   2.67    4.52    1.14    4.51    5.56    1.86
   1.88    1.14    1.13    2.92    2.22    1.41
   2.76    4.51    2.92    1.30    4.81    5.71
   2.37    5.56    2.22    4.81    2.65    0.70
   3.69    1.86    1.41    5.71    0.70    4.61
Group 4
   2.32    0.75    2.13    4.83    2.55    1.55
   0.75    3.40    5.81    4.51    2.59    1.69
   2.13    5.81    1.88    1.56    7.05    2.87
   4.83    4.51    1.56    0.59    1.59    3.09
   2.55    2.59    7.05    1.59    0.84    0.47
   1.55    1.69    2.87    3.09    0.47    3.85
Group 5
   0.21    0.59    0.72    4.74    1.98    1.87
   0.59    0.62    1.13    3.10    1.66    2.02
   0.72    1.13    6.90    3.25    3.81    2.04
   4.74    3.10    3.25    1.35    4.56    2.40
   1.98    1.66    3.81    4.56    1.76    0.56
   1.87    2.02    2.04    2.40    0.56    0.46
```

Pattern 1. VASP's last line for each group, forward and then reversed:

```
   1 F= -.24302089E+04 E0= -.24300977E+04  d E =-.222514E+00
   1 F= -.24302041E+04 E0= -.24300932E+04  d E =-.221917E+00
   1 F= -.24301965E+04 E0= -.24300858E+04  d E =-.221473E+00
   1 F= -.24301930E+04 E0= -.24300815E+04  d E =-.222972E+00
   1 F= -.24301794E+04 E0= -.24300681E+04  d E =-.222520E+00
   1 F= -.24301832E+04 E0= -.24300723E+04  d E =-.221768E+00
   1 F= -.24301394E+04 E0= -.24300287E+04  d E =-.221401E+00
   1 F= -.24301419E+04 E0= -.24300304E+04  d E =-.222868E+00
   1 F= -.24301558E+04 E0= -.24300445E+04  d E =-.222682E+00
   1 F= -.24301612E+04 E0= -.24300503E+04  d E =-.221776E+00
```

| Group | A² (meV) | DFT's work (meV) | S (meV²/eV²) | D (meV²) | Mean square (meV²) | Its λ |
| --- | --- | --- | --- | --- | --- | --- |
| 1 | 0.4351 | 11.99 | 501.139 | 4.832 | 5.591 | 0.1071 |
| 2 | 0.7829 | 32.07 | 649.377 | 8.626 | 7.576 | 0.1025 |
| 3 | 1.0722 | 61.80 | 777.375 | 9.229 | 8.916 | 0.0847 |
| 4 | 2.6651 | 142.94 | 1083.140 | 8.574 | 11.824 | 0.0461 |
| 5 | 2.9114 | 108.75 | 570.059 | 5.489 | 6.359 | 0.0223 |

Pattern 2. VASP's last line for each group, forward and then reversed:

```
   1 F= -.24302061E+04 E0= -.24300952E+04  d E =-.221726E+00
   1 F= -.24302078E+04 E0= -.24300964E+04  d E =-.222718E+00
   1 F= -.24301871E+04 E0= -.24300763E+04  d E =-.221649E+00
   1 F= -.24301912E+04 E0= -.24300798E+04  d E =-.222741E+00
   1 F= -.24301901E+04 E0= -.24300792E+04  d E =-.221964E+00
   1 F= -.24301850E+04 E0= -.24300738E+04  d E =-.222506E+00
   1 F= -.24301746E+04 E0= -.24300634E+04  d E =-.222503E+00
   1 F= -.24301720E+04 E0= -.24300611E+04  d E =-.221837E+00
   1 F= -.24301557E+04 E0= -.24300446E+04  d E =-.222091E+00
   1 F= -.24301500E+04 E0= -.24300388E+04  d E =-.222413E+00
```

| Group | A² (meV) | DFT's work (meV) | S (meV²/eV²) | D (meV²) | Mean square (meV²) | Its λ |
| --- | --- | --- | --- | --- | --- | --- |
| 1 | 0.4129 | 10.96 | 525.775 | 2.670 | 5.531 | 0.1117 |
| 2 | 1.0535 | 43.47 | 921.425 | 11.671 | 10.670 | 0.1073 |
| 3 | 0.8361 | 47.72 | 461.068 | 6.271 | 5.399 | 0.0658 |
| 4 | 1.4813 | 78.80 | 821.519 | 9.637 | 9.406 | 0.0660 |
| 5 | 3.2254 | 119.72 | 702.262 | 4.781 | 7.558 | 0.0239 |

Pattern 3. VASP's last line for each group, forward and then reversed:

```
   1 F= -.24302087E+04 E0= -.24300974E+04  d E =-.222508E+00
   1 F= -.24302040E+04 E0= -.24300930E+04  d E =-.221923E+00
   1 F= -.24301899E+04 E0= -.24300789E+04  d E =-.221982E+00
   1 F= -.24301963E+04 E0= -.24300851E+04  d E =-.222365E+00
   1 F= -.24301789E+04 E0= -.24300680E+04  d E =-.221846E+00
   1 F= -.24301792E+04 E0= -.24300680E+04  d E =-.222376E+00
   1 F= -.24301759E+04 E0= -.24300643E+04  d E =-.223305E+00
   1 F= -.24301691E+04 E0= -.24300586E+04  d E =-.221120E+00
   1 F= -.24301464E+04 E0= -.24300352E+04  d E =-.222466E+00
   1 F= -.24301330E+04 E0= -.24300220E+04  d E =-.221944E+00
```

| Group | A² (meV) | DFT's work (meV) | S (meV²/eV²) | D (meV²) | Mean square (meV²) | Its λ |
| --- | --- | --- | --- | --- | --- | --- |
| 1 | 0.4330 | 11.82 | 599.604 | 4.813 | 6.555 | 0.1262 |
| 2 | 0.8590 | 36.98 | 768.586 | 5.212 | 8.268 | 0.1019 |
| 3 | 1.1605 | 67.21 | 736.176 | 6.828 | 8.176 | 0.0718 |
| 4 | 1.4845 | 79.25 | 671.724 | 5.867 | 7.410 | 0.0519 |
| 5 | 3.9373 | 146.48 | 820.600 | 5.832 | 8.865 | 0.0230 |

Here N = 4 × 2.5708 = 10.2831 per eV, which is kept at every width. Averaged over the patterns:

| Group | r | Frequency times √r (THz) | λ at 0.05 eV | λ at 0.1 eV | λ at 0.15 eV | λ at 0.2 eV | λ at 0.3 eV |
| --- | --- | --- | --- | --- | --- | --- | --- |
| 1 | 1.233 | 1.06 | 0.1153 | 0.1106 | 0.1150 | 0.1185 | 0.1219 |
| 2 | 0.971 | 1.54 | 0.1050 | 0.1014 | 0.1039 | 0.1067 | 0.1106 |
| 3 | 1.010 | 2.46 | 0.0677 | 0.0718 | 0.0741 | 0.0741 | 0.0743 |
| 4 | 0.989 | 3.87 | 0.0556 | 0.0553 | 0.0547 | 0.0555 | 0.0566 |
| 5 | 1.006 | 5.81 | 0.0233 | 0.0233 | 0.0231 | 0.0234 | 0.0240 |
| Sum |  |  | 0.3669 | 0.3624 | 0.3708 | 0.3781 | 0.3875 |

### The small supercell, of 36 atoms

Its vectors are 8.98, 9.44 and 10.00 Å long. The potential's phonons, in THz, are:

```
0.74 0.84 0.97 1.00 1.01 1.07 1.10 1.17 1.19 1.27 1.27 1.32 1.36 1.38 1.41 1.43
1.45 1.49 1.54 1.56 1.57 1.59 1.63 1.68 1.70 1.76 1.80 1.82 1.83 1.89 1.91 1.92
1.98 1.99 2.05 2.05 2.12 2.12 2.14 2.24 2.25 2.30 2.33 2.36 2.36 2.49 2.52 2.60
2.64 2.65 2.71 2.73 2.73 2.81 2.88 2.91 2.97 2.97 3.03 3.07 3.15 3.24 3.28 3.29
3.42 3.50 3.55 3.59 3.61 3.65 3.80 3.83 3.88 4.04 4.09 4.12 4.16 4.25 4.30 4.31
4.38 4.47 4.54 4.56 4.59 4.64 4.74 5.05 5.09 5.15 5.29 5.33 5.47 5.51 5.55 5.56
5.60 5.77 6.01 6.02 6.08 6.93 6.95 7.01 7.09
```

| Group | Modes | From (THz) | To (THz) | Geometric mean (THz) | Share on Zn | Share on Ba | Share on Au |
| --- | --- | --- | --- | --- | --- | --- | --- |
| 1 | 12 | 0.74 | 1.32 | 1.06 | 0.11 | 0.09 | 0.81 |
| 2 | 24 | 1.36 | 2.05 | 1.69 | 0.08 | 0.13 | 0.79 |
| 3 | 25 | 2.12 | 3.15 | 2.58 | 0.12 | 0.28 | 0.60 |
| 4 | 26 | 3.24 | 4.74 | 3.97 | 0.58 | 0.02 | 0.40 |
| 5 | 18 | 5.05 | 7.09 | 5.82 | 0.79 | 0.00 | 0.21 |

At rest, on a 3×3×3 mesh of 14 distinct wave vectors, VASP gave the lines below. Each batch of displaced runs had its own run at rest, so n and P can differ in their last digits from those shown.

```
       N       E                     dE             d eps       ncg     rms          rms(c)
DAV:   1    -0.122688731380E+04   -0.12269E+04   -0.11010E+02 14550   0.100E+02    0.262E+01
DAV:   2    -0.121340473507E+04    0.13483E+02   -0.26467E+01 12390   0.142E+02    0.749E+00
DAV:   3    -0.121508904255E+04   -0.16843E+01   -0.34160E+01 16590   0.298E+01    0.136E+01
DAV:   4    -0.121507453145E+04    0.14511E-01   -0.40388E+00 13890   0.258E+01    0.646E+00
DAV:   5    -0.121518214936E+04   -0.10762E+00   -0.13324E+00 15075   0.148E+01    0.236E+00
DAV:   6    -0.121505465361E+04    0.12750E+00   -0.37384E-01 15210   0.717E+00    0.215E+00
DAV:   7    -0.121502262957E+04    0.32024E-01   -0.20431E-01 15045   0.377E+00    0.917E-01
DAV:   8    -0.121501578741E+04    0.68422E-02   -0.52234E-02 15630   0.241E+00    0.613E-01
DAV:   9    -0.121501321975E+04    0.25677E-02   -0.24864E-02 15600   0.202E+00    0.358E-01
DAV:  10    -0.121501349821E+04   -0.27846E-03   -0.12669E-02 16545   0.105E+00    0.217E-01
DAV:  11    -0.121501352518E+04   -0.26973E-04   -0.21021E-03 14970   0.608E-01    0.107E-01
DAV:  12    -0.121501350000E+04    0.25183E-04   -0.49139E-04 14430   0.257E-01    0.510E-02
DAV:  13    -0.121501349534E+04    0.46632E-05   -0.26077E-04 13035   0.125E-01    0.310E-02
DAV:  14    -0.121501349426E+04    0.10765E-05   -0.45323E-05  8430   0.624E-02    0.251E-02
DAV:  15    -0.121501347972E+04    0.14543E-04   -0.22956E-05  7020   0.950E-02    0.139E-02
DAV:  16    -0.121501346961E+04    0.10103E-04   -0.13940E-05  6915   0.757E-02    0.899E-03
DAV:  17    -0.121501347051E+04   -0.90094E-06   -0.62696E-06  5910   0.235E-02
   1 F= -.12150135E+04 E0= -.12149508E+04  d E =-.125313E+00
 E-fermi :   6.6604
```

The root mean square force is 0.020 eV/Å. The levels within 0.45 eV of the Fermi level, measured from it, are:

```
Γ: −0.354 −0.168 0.139 0.260
(0, 0, 0.333): −0.421 −0.238 −0.231 0.028 0.339
(0, 0.333, −0.333): −0.399 −0.142 −0.040 0.239 0.354
(0, 0.333, 0): −0.247 −0.164 −0.111 0.072 0.257 0.283
(0, 0.333, 0.333): −0.229 0.219 0.410
(0.333, −0.333, −0.333): −0.143 −0.014 0.171 0.257
(0.333, −0.333, 0): −0.206 −0.147 −0.116 0.283 0.342
(0.333, −0.333, 0.333): −0.320 −0.101 0.022 0.234 0.331 0.361
(0.333, 0, −0.333): −0.427 −0.379 0.000 0.184 0.243 0.352
(0.333, 0, 0): −0.281 −0.051 0.149 0.284 0.430
(0.333, 0, 0.333): −0.333 −0.130 −0.005 0.069 0.256 0.422 0.427
(0.333, 0.333, −0.333): −0.409 −0.349 −0.028 −0.025 0.306 0.327
(0.333, 0.333, 0): −0.381 −0.121 0.093 0.154 0.348
(0.333, 0.333, 0.333): −0.221 −0.102 0.093 0.129 0.263
```

With Gaussians of 0.15 eV this mesh has n = 5.6756 states per eV and spin, and its pairs of different states have the weight P = 24.1280 per eV².

As an example of the elements, these are the sizes in meV of pattern 1's ΔH among the levels nearest the Fermi level at (0.333, 0, 0.333), which lie at −0.333, −0.130, −0.005, 0.069, 0.256 and 0.422 eV:

```
Group 1
   2.91    0.71    3.46    2.53    3.54   11.39
   0.71    1.24    7.80    4.02    1.88    1.84
   3.46    7.80    0.54    6.66    9.20    6.10
   2.53    4.02    6.66    1.33   11.26    5.82
   3.54    1.88    9.20   11.26   13.08    4.99
  11.39    1.84    6.10    5.82    4.99    1.01
Group 2
   8.72    1.29    4.81    7.30    4.07    6.33
   1.29    7.52    3.50   10.98    7.94    4.93
   4.81    3.50    4.64    2.90    0.28    3.50
   7.30   10.98    2.90    0.68    5.22    4.89
   4.07    7.94    0.28    5.22    0.75    6.74
   6.33    4.93    3.50    4.89    6.74    6.46
Group 3
   3.39    0.81    4.35    7.58    3.88    2.10
   0.81    4.65    4.02    5.17    2.43    7.01
   4.35    4.02    2.28    6.05    1.12    1.40
   7.58    5.17    6.05    1.12    0.95    4.13
   3.88    2.43    1.12    0.95    0.25    3.52
   2.10    7.01    1.40    4.13    3.52    6.80
Group 4
   0.05    3.35    1.44    3.44    3.15    3.61
   3.35    4.85    2.22    3.55    4.06    5.13
   1.44    2.22    4.86    1.51    3.62    2.20
   3.44    3.55    1.51    7.26    2.59    4.84
   3.15    4.06    3.62    2.59    0.69    4.38
   3.61    5.13    2.20    4.84    4.38    2.85
Group 5
   6.11    4.14    4.34    1.39    3.21    7.34
   4.14    0.34    2.25    1.50    0.80    1.15
   4.34    2.25    0.25    1.17    5.09    4.28
   1.39    1.50    1.17    2.45    3.37    4.75
   3.21    0.80    5.09    3.37    0.09    2.64
   7.34    1.15    4.28    4.75    2.64    0.86
```

Pattern 1. VASP's last line for each group, forward and then reversed:

```
   1 F= -.12150072E+04 E0= -.12149445E+04  d E =-.125376E+00
   1 F= -.12150044E+04 E0= -.12149416E+04  d E =-.125477E+00
   1 F= -.12149993E+04 E0= -.12149371E+04  d E =-.124380E+00
   1 F= -.12149985E+04 E0= -.12149354E+04  d E =-.126181E+00
   1 F= -.12149935E+04 E0= -.12149305E+04  d E =-.125950E+00
   1 F= -.12149914E+04 E0= -.12149291E+04  d E =-.124593E+00
   1 F= -.12149956E+04 E0= -.12149329E+04  d E =-.125283E+00
   1 F= -.12149978E+04 E0= -.12149351E+04  d E =-.125402E+00
   1 F= -.12149892E+04 E0= -.12149271E+04  d E =-.124291E+00
   1 F= -.12149833E+04 E0= -.12149201E+04  d E =-.126416E+00
```

| Group | A² (meV) | DFT's work (meV) | S (meV²/eV²) | D (meV²) | Mean square (meV²) | Its λ |
| --- | --- | --- | --- | --- | --- | --- |
| 1 | 1.1164 | 13.67 | 595.959 | 13.880 | 21.984 | 0.1007 |
| 2 | 1.2319 | 29.40 | 737.570 | 33.136 | 31.213 | 0.1311 |
| 3 | 1.6653 | 42.69 | 482.375 | 21.249 | 20.308 | 0.0612 |
| 4 | 1.3022 | 33.06 | 300.555 | 12.972 | 12.586 | 0.0506 |
| 5 | 3.0705 | 54.97 | 306.695 | 10.628 | 12.188 | 0.0204 |

Pattern 2. VASP's last line for each group, forward and then reversed:

```
   1 F= -.12150071E+04 E0= -.12149440E+04  d E =-.126195E+00
   1 F= -.12150072E+04 E0= -.12149449E+04  d E =-.124562E+00
   1 F= -.12150032E+04 E0= -.12149412E+04  d E =-.123829E+00
   1 F= -.12149993E+04 E0= -.12149358E+04  d E =-.126966E+00
   1 F= -.12149795E+04 E0= -.12149172E+04  d E =-.124548E+00
   1 F= -.12149824E+04 E0= -.12149191E+04  d E =-.126571E+00
   1 F= -.12149913E+04 E0= -.12149290E+04  d E =-.124503E+00
   1 F= -.12149912E+04 E0= -.12149281E+04  d E =-.126106E+00
   1 F= -.12149741E+04 E0= -.12149115E+04  d E =-.125023E+00
   1 F= -.12149836E+04 E0= -.12149207E+04  d E =-.125772E+00
```

| Group | A² (meV) | DFT's work (meV) | S (meV²/eV²) | D (meV²) | Mean square (meV²) | Its λ |
| --- | --- | --- | --- | --- | --- | --- |
| 1 | 0.9071 | 11.30 | 567.938 | 22.404 | 23.254 | 0.1311 |
| 2 | 1.0018 | 24.50 | 345.762 | 14.586 | 14.394 | 0.0743 |
| 3 | 2.5539 | 66.07 | 577.978 | 24.946 | 24.203 | 0.0476 |
| 4 | 1.7420 | 44.37 | 432.469 | 17.661 | 17.858 | 0.0537 |
| 5 | 3.8793 | 69.70 | 493.430 | 18.663 | 20.002 | 0.0265 |

Pattern 3. VASP's last line for each group, forward and then reversed:

```
   1 F= -.12150081E+04 E0= -.12149450E+04  d E =-.126086E+00
   1 F= -.12150078E+04 E0= -.12149456E+04  d E =-.124525E+00
   1 F= -.12150018E+04 E0= -.12149395E+04  d E =-.124524E+00
   1 F= -.12149967E+04 E0= -.12149336E+04  d E =-.126171E+00
   1 F= -.12149851E+04 E0= -.12149215E+04  d E =-.127235E+00
   1 F= -.12149842E+04 E0= -.12149224E+04  d E =-.123578E+00
   1 F= -.12149846E+04 E0= -.12149225E+04  d E =-.124158E+00
   1 F= -.12149776E+04 E0= -.12149143E+04  d E =-.126600E+00
   1 F= -.12149932E+04 E0= -.12149308E+04  d E =-.124920E+00
   1 F= -.12149950E+04 E0= -.12149321E+04  d E =-.125830E+00
```

| Group | A² (meV) | DFT's work (meV) | S (meV²/eV²) | D (meV²) | Mean square (meV²) | Its λ |
| --- | --- | --- | --- | --- | --- | --- |
| 1 | 0.8133 | 9.34 | 629.554 | 20.084 | 24.584 | 0.1546 |
| 2 | 1.2227 | 28.40 | 784.837 | 41.136 | 34.688 | 0.1468 |
| 3 | 2.2699 | 57.43 | 615.467 | 42.683 | 29.819 | 0.0660 |
| 4 | 2.5232 | 65.02 | 605.201 | 27.342 | 25.650 | 0.0532 |
| 5 | 2.1631 | 39.06 | 325.753 | 12.103 | 13.150 | 0.0313 |

Here N = 2 × 2.5708 = 5.1415 per eV, which is kept at every width. Averaged over the patterns:

| Group | r | Frequency times √r (THz) | λ at 0.05 eV | λ at 0.1 eV | λ at 0.15 eV | λ at 0.2 eV | λ at 0.3 eV |
| --- | --- | --- | --- | --- | --- | --- | --- |
| 1 | 1.005 | 1.07 | 0.1212 | 0.1289 | 0.1288 | 0.1307 | 0.1355 |
| 2 | 0.994 | 1.68 | 0.0832 | 0.1146 | 0.1174 | 0.1169 | 0.1175 |
| 3 | 1.024 | 2.61 | 0.0608 | 0.0576 | 0.0583 | 0.0595 | 0.0614 |
| 4 | 0.982 | 3.93 | 0.0481 | 0.0529 | 0.0525 | 0.0515 | 0.0507 |
| 5 | 0.999 | 5.82 | 0.0166 | 0.0236 | 0.0261 | 0.0264 | 0.0258 |
| Sum |  |  | 0.3298 | 0.3776 | 0.3831 | 0.3850 | 0.3909 |

### The coupling and the temperature

| Gaussians' width (eV) | States per eV and atom at the Fermi level | λ in 72 atoms, at a fixed density of states | λ in 36 atoms, at a fixed density of states |
| --- | --- | --- | --- |
| 0.05 | 0.2856 | 0.367 | 0.330 |
| 0.1 | 0.2771 | 0.362 | 0.378 |
| 0.15 | 0.2810 | 0.371 | 0.383 |
| 0.2 | 0.2882 | 0.378 | 0.385 |
| 0.3 | 0.2995 | 0.387 | 0.391 |

The main supercell's patterns give 0.363, 0.375 and 0.375 at 0.15 eV, and their mean is λ = 0.371. Each group's standard deviation over the patterns, as a share of its mean and pooled over the supercells, is 0.16, 0.23, 0.15, 0.13 and 0.15. Times its part of λ and over √3, these give 0.0107, 0.0138, 0.0063, 0.0042 and 0.0020, which in quadrature are the sampling error. The other errors are the difference from the smaller supercell, the average's largest change over the widths at which its mesh keeps half its density of states, and the density of states' error, given above:

| Sampling | Difference from the smaller cell, its sampling included | Gaussians' width in the average | In the density of states | In quadrature |
| --- | --- | --- | --- | --- |
| 0.019 | 0.012 | 0.017 | 0.009 | 0.030 |

At 47.99 K for each THz the groups' frequencies are 51, 74, 118, 186 and 279 K. Weighted by their parts of λ, their logarithmic mean is ω_log = 90 K and their root mean square is ω₂ = 123 K.

Allen and Dynes's formula is Tc = f₁ f₂ (ω_log/1.2) exp[−1.04 (1 + λ)/(λ − μ* (1 + 0.62 λ))], with f₁ = [1 + (λ/(2.46 (1 + 3.8 μ*)))^(3/2)]^(1/3) and f₂ = 1 + (ω₂/ω_log − 1) λ²/(λ² + (1.82 (1 + 6.3 μ*) ω₂/ω_log)²). It is zero where the denominator isn't positive. For μ* = 0.1 the denominator is 0.248, f₁ = 1.012 and f₂ = 1.003. In K, at λ and at the two ends of its bar:

| Coulomb repulsion μ*, a setting | At λ = 0.37 | At λ = 0.34 | At λ = 0.40 |
| --- | --- | --- | --- |
| 0 | 1.7 | 1.3 | 2.0 |
| 0.1 | 0.24 | 0.13 | 0.39 |
| 0.13 | 0.09 | 0.04 | 0.17 |
| 0.16 | 0.02 | under 0.01 | 0.05 |

The electrons' heat capacity is γT, with γ = (π²k²/3) × 0.2856 per eV and atom × (1 + λ) = 0.923 mJ/K² for a mole of atoms.

The density's relative error, 0.025, moves both factors, and λ's other errors come to 0.028, so γ's bar is 0.673 × √(0.028² + [0.025 × (1 + 2λ)]²) = 0.035 mJ/K². The smaller supercell has ω_log = 91 K.

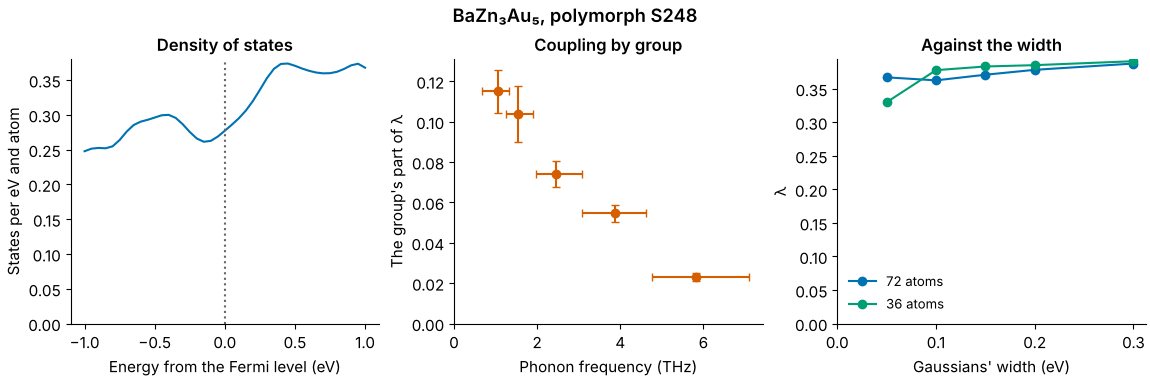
The density of states of both spins, with Gaussians of 0.1 eV (left). Each group of phonons' part of the coupling λ in the main supercell, with its range of frequencies and its sampling error (middle). The whole of λ against the width of the Gaussians that stand for the Fermi surface, at a fixed density of states (right).

### Limits

The main supercell holds 4 of the phonons' wave vectors, and the smaller one 2. In the smaller one, pairs of different states have 75% of the weight, against 86% in the main one, and the states' own shifts stand in for the rest.

The Coulomb repulsion μ* wasn't calculated, so the temperature is given for several settings, and always with the same mean phonon.

Every mode takes its group's mean correction to the stiffness, though the coupling itself softens the modes that couple most. Using the mean therefore tends to underestimate λ, which no bar covers.

The theory is isotropic and harmonic. Spin polarisation, spin fluctuations and spin–orbit coupling are left out, and no bar covers those or the functional's error.

### Wall time and hardware

Phonons by finite displacements in PET-MAD, supercells of 72 and 36 atoms: 97 s of wall time on 16 virtual x86-64 CPUs (AMD EPYC), loading included
VASP, r²SCAN+rVV10, 18 atoms on 189 wave vectors: 932 s of wall time on 60 virtual x86-64 CPUs
VASP, r²SCAN+rVV10, displaced supercell of 72 atoms on 9 wave vectors: a median of 1458 s of wall time each over 30 runs, on 60 virtual x86-64 CPUs
VASP, r²SCAN+rVV10, displaced supercell of 36 atoms on 14 wave vectors: a median of 342 s of wall time each over 30 runs, on 60 virtual x86-64 CPUs
